# Thermoelectric transport: CaSm5Po4P3, polymorph S192

The bands are VASP's, in r²SCAN, with a Hubbard U where the polymorph has one.

The nominal charges in CaSm5Po4P3 are Ca +2, Sm +3, Po -2 and P -3.

## Thermoelectric transport in CaSm5Po4P3 (S192)

The values are those of state S192, which stands for the polymorph. The bands, and any rates of scattering, are those of the calculation of the carriers.

### From the bands alone

The Seebeck coefficient S is the mean entropy that a carrier takes with it, over its charge. It depends on how the time between collisions changes with energy, and not on its size, so with few carriers, all of one kind, the bands nearly settle it. Rigid bands are filled to each doping. Two simple models show how much it hangs on the scattering: one time for all carriers, and a rate in proportion to the density of states, as sound waves give. σ/τ is the conductivity for each second of that one time. A mean S is tr(σS)/tr σ, in which each direction counts by its conductivity, so off-diagonal terms can put it outside the three entries shown. The second model's rate can turn the sign of S, which is that model's doing and no prediction. Where heat excites about as many carriers as the doping gives, electrons and holes cancel in S, which then hangs on the gap and on the ratio of their times.

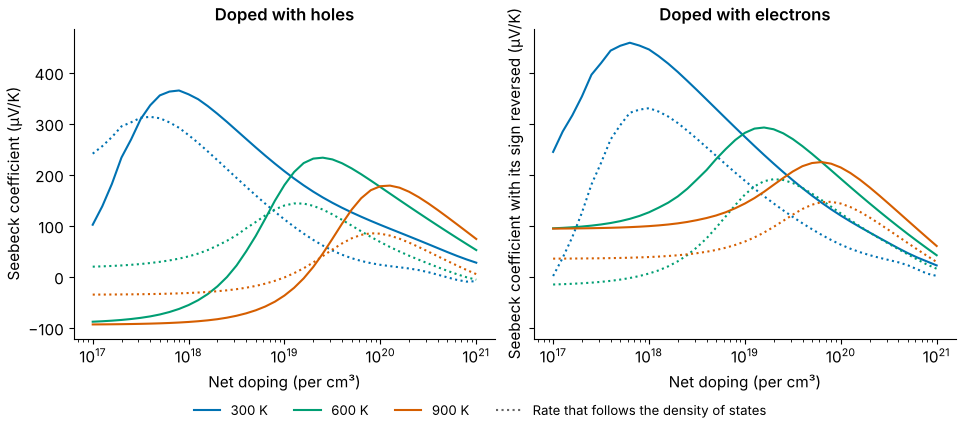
The Seebeck coefficient of CaSm5Po4P3 (S192) from its bands alone, for grains side by side. Solid lines give every carrier the same time between collisions, and dotted ones a rate of scattering in proportion to the density of states.

With holes, BoltzTraP2's sums give the following, with S in μV/K:

| T (K) | Net doping per cm³ | Fermi level into the band (eV) | S xx | S yy | S zz | Mean S | Mean S in the second model | σ/τ (S/(m s)) |
| --- | --- | --- | --- | --- | --- | --- | --- | --- |
| 300 | 10¹⁷ | −0.088 | +127 | +4 | +112 | +102 | +241 | 2.15×10¹⁶ |
| 300 | 3×10¹⁷ | −0.073 | +309 | +251 | +309 | +299 | +309 | 2.95×10¹⁶ |
| 300 | 10¹⁸ | −0.044 | +357 | +363 | +368 | +357 | +278 | 7.41×10¹⁶ |
| 300 | 3×10¹⁸ | −0.014 | +288 | +307 | +300 | +291 | +198 | 2.11×10¹⁷ |
| 300 | 10¹⁹ | +0.024 | +205 | +226 | +212 | +207 | +112 | 6.56×10¹⁷ |
| 300 | 3×10¹⁹ | +0.068 | +147 | +172 | +144 | +147 | +54 | 1.76×10¹⁸ |
| 300 | 10²⁰ | +0.132 | +104 | +129 | +86 | +102 | +23 | 5.01×10¹⁸ |
| 300 | 3×10²⁰ | +0.212 | +71 | +77 | +49 | +66 | +10 | 1.25×10¹⁹ |
| 300 | 10²¹ | +0.334 | +34 | +27 | +18 | +28 | −9 | 2.69×10¹⁹ |
| 600 | 10¹⁷ | −0.092 | −57 | −130 | −84 | −88 | +20 | 5.55×10¹⁷ |
| 600 | 3×10¹⁷ | −0.091 | −50 | −123 | −77 | −81 | +25 | 5.52×10¹⁷ |
| 600 | 10¹⁸ | −0.087 | −24 | −97 | −52 | −55 | +40 | 5.49×10¹⁷ |
| 600 | 3×10¹⁸ | −0.075 | +47 | −21 | +17 | +17 | +79 | 5.52×10¹⁷ |
| 600 | 10¹⁹ | −0.041 | +199 | +174 | +171 | +180 | +140 | 7.05×10¹⁷ |
| 600 | 3×10¹⁹ | +0.015 | +238 | +255 | +213 | +231 | +125 | 1.50×10¹⁸ |
| 600 | 10²⁰ | +0.094 | +182 | +200 | +153 | +176 | +68 | 4.33×10¹⁸ |
| 600 | 3×10²⁰ | +0.185 | +123 | +128 | +93 | +115 | +28 | 1.08×10¹⁹ |
| 600 | 10²¹ | +0.319 | +60 | +56 | +37 | +52 | −6 | 2.42×10¹⁹ |
| 900 | 10¹⁷ | −0.094 | −65 | −104 | −106 | −93 | −35 | 2.21×10¹⁸ |
| 900 | 3×10¹⁷ | −0.093 | −64 | −103 | −105 | −92 | −34 | 2.21×10¹⁸ |
| 900 | 10¹⁸ | −0.092 | −60 | −99 | −101 | −88 | −32 | 2.20×10¹⁸ |
| 900 | 3×10¹⁸ | −0.088 | −49 | −88 | −91 | −77 | −25 | 2.18×10¹⁸ |
| 900 | 10¹⁹ | −0.076 | −7 | −46 | −54 | −37 | −1 | 2.14×10¹⁸ |
| 900 | 3×10¹⁹ | −0.042 | +95 | +66 | +44 | +68 | +50 | 2.25×10¹⁸ |
| 900 | 10²⁰ | +0.039 | +191 | +192 | +150 | +177 | +85 | 3.86×10¹⁸ |
| 900 | 3×10²⁰ | +0.144 | +156 | +159 | +123 | +147 | +51 | 9.09×10¹⁸ |
| 900 | 10²¹ | +0.296 | +83 | +80 | +55 | +74 | +5 | 2.11×10¹⁹ |

With four different tenths of the k-points left out of the fit, the mean S at 300 K and 10¹⁹ holes per cm³ is +207.4, +206.9, +206.6 and +207.4.

With electrons, BoltzTraP2's sums give the following, with S in μV/K:

| T (K) | Net doping per cm³ | Fermi level into the band (eV) | S xx | S yy | S zz | Mean S | Mean S in the second model | σ/τ (S/(m s)) |
| --- | --- | --- | --- | --- | --- | --- | --- | --- |
| 300 | 10¹⁷ | −0.107 | −211 | −337 | −233 | −245 | −2 | 2.25×10¹⁶ |
| 300 | 3×10¹⁷ | −0.092 | −390 | −470 | −405 | −413 | −213 | 3.22×10¹⁶ |
| 300 | 10¹⁸ | −0.064 | −434 | −474 | −441 | −445 | −330 | 8.36×10¹⁶ |
| 300 | 3×10¹⁸ | −0.035 | −361 | −394 | −366 | −370 | −274 | 2.43×10¹⁷ |
| 300 | 10¹⁹ | 0.000 | −267 | −294 | −270 | −274 | −188 | 8.00×10¹⁷ |
| 300 | 3×10¹⁹ | +0.037 | −188 | −208 | −188 | −193 | −120 | 2.35×10¹⁸ |
| 300 | 10²⁰ | +0.094 | −119 | −128 | −116 | −120 | −63 | 7.44×10¹⁸ |
| 300 | 3×10²⁰ | +0.173 | −70 | −69 | −66 | −68 | −34 | 2.04×10¹⁹ |
| 300 | 10²¹ | +0.325 | −27 | −14 | −23 | −22 | −2 | 4.94×10¹⁹ |
| 600 | 10¹⁷ | −0.122 | −64 | −137 | −90 | −95 | +15 | 5.58×10¹⁷ |
| 600 | 3×10¹⁷ | −0.120 | −71 | −144 | −97 | −102 | +10 | 5.61×10¹⁷ |
| 600 | 10¹⁸ | −0.116 | −97 | −168 | −121 | −126 | −6 | 5.70×10¹⁷ |
| 600 | 3×10¹⁸ | −0.105 | −161 | −225 | −181 | −187 | −54 | 6.16×10¹⁷ |
| 600 | 10¹⁹ | −0.071 | −270 | −304 | −276 | −282 | −161 | 9.26×10¹⁷ |
| 600 | 3×10¹⁹ | −0.017 | −271 | −281 | −268 | −273 | −185 | 2.19×10¹⁸ |
| 600 | 10²⁰ | +0.060 | −194 | −195 | −189 | −192 | −124 | 6.82×10¹⁸ |
| 600 | 3×10²⁰ | +0.154 | −121 | −113 | −114 | −117 | −67 | 1.87×10¹⁹ |
| 600 | 10²¹ | +0.317 | −50 | −32 | −41 | −42 | −16 | 4.57×10¹⁹ |
| 900 | 10¹⁷ | −0.121 | −67 | −105 | −107 | −94 | −36 | 2.21×10¹⁸ |
| 900 | 3×10¹⁷ | −0.120 | −68 | −106 | −108 | −95 | −36 | 2.22×10¹⁸ |
| 900 | 10¹⁸ | −0.119 | −72 | −110 | −111 | −99 | −39 | 2.23×10¹⁸ |
| 900 | 3×10¹⁸ | −0.115 | −83 | −121 | −121 | −110 | −46 | 2.25×10¹⁸ |
| 900 | 10¹⁹ | −0.103 | −120 | −154 | −151 | −144 | −69 | 2.39×10¹⁸ |
| 900 | 3×10¹⁹ | −0.069 | −190 | −210 | −205 | −203 | −119 | 3.01×10¹⁸ |
| 900 | 10²⁰ | +0.013 | −216 | −213 | −211 | −214 | −143 | 6.41×10¹⁸ |
| 900 | 3×10²⁰ | +0.124 | −153 | −141 | −144 | −147 | −95 | 1.67×10¹⁹ |
| 900 | 10²¹ | +0.304 | −71 | −51 | −56 | −60 | −29 | 4.14×10¹⁹ |

With four different tenths of the k-points left out of the fit, the mean S at 300 K and 10¹⁹ electrons per cm³ is −274.2, −275.3, −275.0 and −274.8.

### Limits

The error bar on a Seebeck coefficient from the bands alone is its largest change when a tenth of the k-points is left out of the fit. That covers the sampling alone, and not the functional or the model. Heat excites so many carriers across this gap that a net doping of 10¹⁷ means 1.9×10¹⁷ holes or 1.9×10¹⁷ electrons per cm³ at 300 K, and the masses are for those. Spin–orbit coupling is left out of S192, though heavy elements make up much of a band edge in the run that relaxed the cell, so that side's mass is uncertain. The 4f electrons are held in the core, so their levels and moments, which may trap or scatter carriers, are left out. No power factor is given. The least direct gap is under 0.5 eV in the r²SCAN+rVV10 run that relaxed the cell, so the lightest mass is probably too small. The bands are taken as rigid, and as they are at 0 K. Whether the crystal can be doped so far, or survives these temperatures, isn't decided here.
